# The electronic properties of each polymorph of Rb3Cu2SeBr3

The nominal charges in Rb3Cu2SeBr3 are Rb +1, Cu +1, Se -2 and Br -1. A search with a learned interatomic potential found its low states, of which a few were chosen to stand for the rest. The states were relaxed in DFT (VASP 6.6.1, r²SCAN+rVV10, PAW, a cutoff of 600 eV, no spin-orbit coupling and no U), keeping their symmetry. They were picked by the potential's energies, as the lowest states of the close polymorphs and of some unlike ones, so some low states are left out. The relaxations used a coarser k-mesh than the final energies and bands. A structure is given by its space group, its conventional cell in Å and degrees, and one atom of each site, with its Wyckoff position and fractional coordinates. Wave vectors and meshes refer to the primitive cell that was calculated, which isn't always the one printed. An atom's neighbours are those within 1.2 times the distance of its nearest, with each distance scaled by the two atoms' covalent radii, and any within the sum of those radii.

The states, with their space group (at a looser tolerance than in the listed structures), their energy in meV per atom above the lowest in DFT and in the learned potential, their volume in Å³/atom, and their r²SCAN+rVV10 gap in eV:
S1 (an ordered state), P1: 0.0, 0.0, 32.96, 1.05 (2.79 in the hybrid)
S3 (an ordered state), P1: +1.6, +1.5, 32.80, 0.80 (2.45 in the hybrid)
S9 (an ordered state), P1: +6.7, +6.1, 32.57, 1.04 (2.70 in the hybrid)
S7 (an ordered state), P1: +8.2, +4.4, 32.41, 1.23 (2.89 in the hybrid)
S5 (an ordered state), P1: +8.4, +3.5, 32.98, 0.67 (2.32 in the hybrid), not fully relaxed
S4 (an ordered state), P1: +8.5, +1.8, 32.44, 0.82 (2.51 in the hybrid)
S8 (an ordered state), P1: +8.7, +5.9, 32.70, 1.13 (2.77 in the hybrid), not fully relaxed
S15 (an ordered state), P1: +9.7, +6.8, 32.80, 0.46 (2.03 in the hybrid)
S6 (an ordered state), P-1: +10.2, +4.3, 31.78, 1.04 (2.70 in the hybrid), not fully relaxed
S19 (an ordered state), P1: +10.6, +7.7, 33.27, 0.75 (2.37 in the hybrid)
S22 (an ordered state), P1: +13.7, +8.3, 33.02, 0.95 (2.63 in the hybrid), not fully relaxed
S141 (an ordered state), P1: +15.3, +21.9, 32.45, 0.35 (1.37 in the hybrid), not fully relaxed
S127 (an ordered state), Cm: +20.7, +20.1, 28.51, 1.02 (2.81 in the hybrid)
S374 (an ordered state), P1: +39.3, +34.5, 29.56, 1.08 (2.95 in the hybrid)
The hybrid's share of exact exchange is 1/ε∞. For S127, S141, S374, S22, S3, S4, S15, S19, S5, S7, S6, S8 and S9 it was taken from another low structure's ε∞. Any other ordering takes its framework's.

The polymorphs in DFT, with the static energy of the lowest state calculated for each, in meV per atom above the lowest of all and then against the competing mixture:
S1: 0.0, +27.7
S3: +1.6, +29.4
S9: +6.7, +34.5
S7: +8.2, +35.9
S5: +8.4, +36.2
S4: +8.5, +36.2
S8: +8.7, +36.4
S15: +9.7, +37.4
S6: +10.2, +37.9
S19: +10.6, +38.3
S22: +13.7, +41.5
S141: +15.3, +43.1
S127: +20.7, +48.4
S374: +39.3, +67.0
In static DFT Rb3Cu2SeBr3 lies 27.7 meV/atom above RbBr, Cu3Se2 and Cu, which are DFT's lowest mixture of the solids that the potential put in a mixture at any temperature. With the potential's free energies shifted by DFT, the lowest polymorph with DFT and its free energy above the products in meV per atom are S1 at +26.6 at 100 K, S1 at +24.2 at 300 K, S1 at +22.4 at 450 K, S1 at +20.6 at 600 K and S1 at +16.9 at 900 K. On that basis, at 100, 300, 450, 600 and 900 K Rb3Cu2SeBr3 is unstable, and would split into Cu, Cu3Se2 and RbBr.

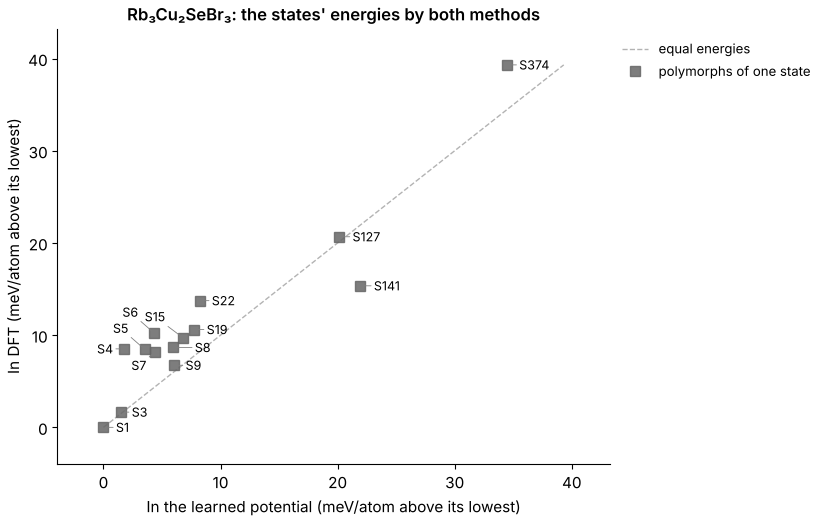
The static energies of the 14 states calculated in r²SCAN+rVV10 against the learned potential's, by polymorph. Both put S1 lowest. After a common shift the two differ by 3.3 meV/atom, as a root mean square.

## Each polymorph's properties

The polymorphs' properties are for static structures, with no thermal expansion and no shift of the gap by vibrations.

Polymorph S1, which is taken as one ordered structure:
volume: 32.96 Å³/atom
r²SCAN+rVV10 gap: 1.052 eV
r²SCAN+rVV10 direct gap: 1.221 eV
gap in the hybrid: 2.789 eV
mean inverse hole mass: 0.97 per electron mass
mean inverse electron mass: 2.54 per electron mass
framework's ε∞: 3.64

Polymorph S3, which is taken as one ordered structure:
volume: 32.80 Å³/atom
r²SCAN+rVV10 gap: 0.802 eV
r²SCAN+rVV10 direct gap: 1.049 eV
gap in the hybrid: 2.448 eV
mean inverse hole mass: 1.29 per electron mass
mean inverse electron mass: 2.16 per electron mass

Polymorph S9, which is taken as one ordered structure:
volume: 32.57 Å³/atom
r²SCAN+rVV10 gap: 1.039 eV
r²SCAN+rVV10 direct gap: 1.218 eV
gap in the hybrid: 2.702 eV
mean inverse hole mass: 0.78 per electron mass
mean inverse electron mass: 2.10 per electron mass

Polymorph S7, which is taken as one ordered structure:
volume: 32.41 Å³/atom
r²SCAN+rVV10 gap: 1.235 eV
r²SCAN+rVV10 direct gap: 1.288 eV
gap in the hybrid: 2.892 eV
mean inverse hole mass: 0.52 per electron mass
mean inverse electron mass: 0.85 per electron mass

Polymorph S5, which is taken as one ordered structure:
volume: 32.98 Å³/atom
r²SCAN+rVV10 gap: 0.675 eV
r²SCAN+rVV10 direct gap: 0.712 eV
gap in the hybrid: 2.316 eV
mean inverse hole mass: 1.13 per electron mass
mean inverse electron mass: 2.56 per electron mass

Polymorph S4, which is taken as one ordered structure:
volume: 32.44 Å³/atom
r²SCAN+rVV10 gap: 0.823 eV
r²SCAN+rVV10 direct gap: 0.823 eV
gap in the hybrid: 2.511 eV
mean inverse hole mass: 1.10 per electron mass
mean inverse electron mass: 2.07 per electron mass

Polymorph S8, which is taken as one ordered structure:
volume: 32.70 Å³/atom
r²SCAN+rVV10 gap: 1.130 eV
r²SCAN+rVV10 direct gap: 1.176 eV
gap in the hybrid: 2.771 eV
mean inverse hole mass: 0.12 per electron mass
mean inverse electron mass: 1.74 per electron mass

Polymorph S15, which is taken as one ordered structure:
volume: 32.80 Å³/atom
r²SCAN+rVV10 gap: 0.461 eV
r²SCAN+rVV10 direct gap: 0.694 eV
gap in the hybrid: 2.027 eV
mean inverse hole mass: 0.63 per electron mass
mean inverse electron mass: 1.96 per electron mass

Polymorph S6, which is taken as one ordered structure:
volume: 31.78 Å³/atom
r²SCAN+rVV10 gap: 1.036 eV
r²SCAN+rVV10 direct gap: 1.155 eV
gap in the hybrid: 2.700 eV
mean inverse hole mass: 0.77 per electron mass
mean inverse electron mass: 0.68 per electron mass

Polymorph S19, which is taken as one ordered structure:
volume: 33.27 Å³/atom
r²SCAN+rVV10 gap: 0.753 eV
r²SCAN+rVV10 direct gap: 0.899 eV
gap in the hybrid: 2.374 eV
mean inverse hole mass: 0.84 per electron mass
mean inverse electron mass: 2.20 per electron mass

Polymorph S22, which is taken as one ordered structure:
volume: 33.02 Å³/atom
r²SCAN+rVV10 gap: 0.945 eV
r²SCAN+rVV10 direct gap: 0.998 eV
gap in the hybrid: 2.626 eV
mean inverse hole mass: -0.73 per electron mass (negative, so the band's curvature isn't resolved)
mean inverse electron mass: 2.50 per electron mass

Polymorph S141, which is taken as one ordered structure:
volume: 32.45 Å³/atom
r²SCAN+rVV10 gap: 0.349 eV
r²SCAN+rVV10 direct gap: 0.349 eV
gap in the hybrid: 1.369 eV
mean inverse hole mass: -0.63 per electron mass (negative, so the band's curvature isn't resolved)
mean inverse electron mass: 0.02 per electron mass

Polymorph S127, which is taken as one ordered structure:
volume: 28.51 Å³/atom
r²SCAN+rVV10 gap: 1.022 eV
r²SCAN+rVV10 direct gap: 1.022 eV
gap in the hybrid: 2.807 eV
mean inverse hole mass: 0.85 per electron mass
mean inverse electron mass: 1.38 per electron mass

Polymorph S374, which is taken as one ordered structure:
volume: 29.56 Å³/atom
r²SCAN+rVV10 gap: 1.078 eV
r²SCAN+rVV10 direct gap: 1.078 eV
gap in the hybrid: 2.947 eV
mean inverse hole mass: 0.72 per electron mass
mean inverse electron mass: 1.87 per electron mass

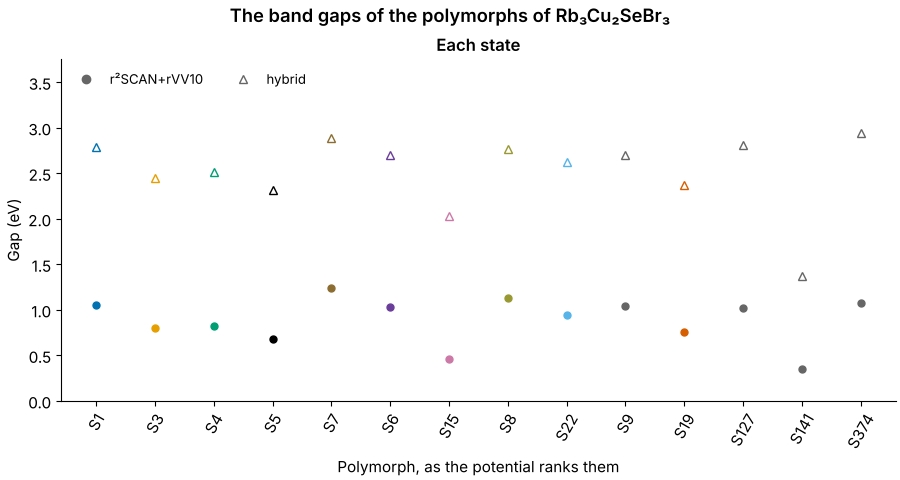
The gaps of each polymorph's states that have DFT, with the hybrid's as triangles; in r²SCAN+rVV10 S1 has 1.05 eV.

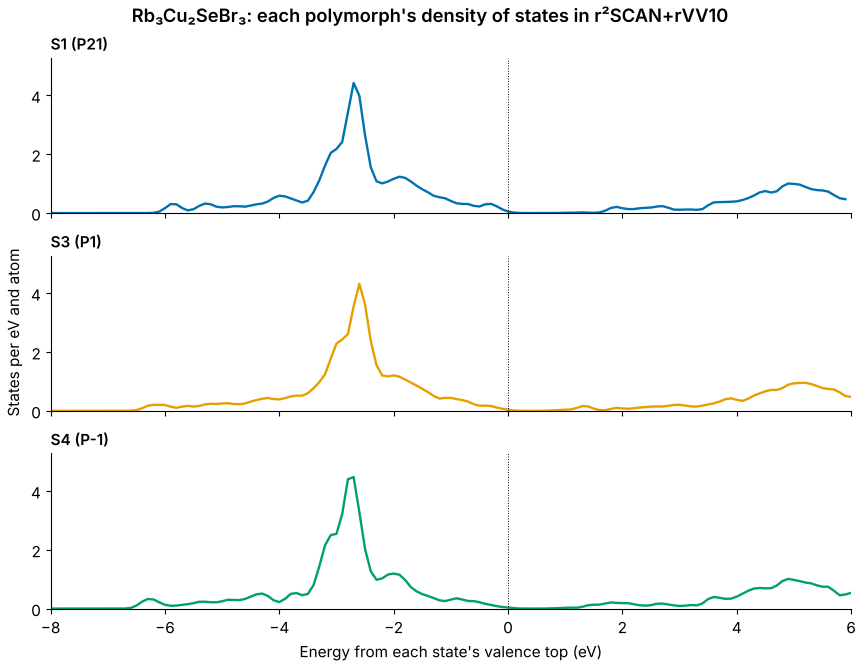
The density of states of S1, S3 and S4, the lowest 3 polymorphs in the potential at 300 K that have DFT. Each state's valence top is put at 0, and each is smeared by 0.1 eV.
